# Isotope shifts of the vibrations: Lu3B8Sb5O24, polymorph S11

The nominal charges in Lu3B8Sb5O24 are Lu +3, B +3, Sb +3 and O -2.

The modes are from r²SCAN+rVV10, in our DFT code.

Changing an isotope changes the masses and leaves the force constants alone, so the shifts show which atoms each line belongs to. The dynamical matrix was built again from the force constants that were calculated for the vibrations at Γ, with each of the elements below in turn given another mass, and modes were paired by the overlap of their eigenvectors. A star marks a pair whose squared overlap is under 0.7, where the new mass mixes neighbouring modes and the shift means little. The masses are physical constants.

| Element | Usual mass (amu) | Substituted mass (amu) |
| --- | --- | --- |
| B | 10.810 | 10.013 |
| O | 15.999 | 17.999 |
| Sb | 121.760 | 122.904 |

| cm⁻¹ | Symmetry | B's share (%), and shift with ¹⁰B (cm⁻¹) | O's share (%), and shift with ¹⁸O (cm⁻¹) | Sb's share (%), and shift with ¹²³Sb (cm⁻¹) |
| --- | --- | --- | --- | --- |
| 47.5 | A | 4, 0.06 | 28, -0.82 | 29, -0.06 |
| 63.4 | A | 3, 0.07 | 22, -0.85 | 36, -0.11 |
| 68.5 | A | 3, 0.06 | 22, -0.92 | 59, -0.19 |
| 75.7 | A | 2, 0.05 | 15, -0.69 | 42, -0.15 |
| 81.0 | A | 3, 0.08 | 17, -0.87 | 53, -0.20 |
| 85.3 | A | 2, 0.05 | 13, -0.70 | 58, -0.23 |
| 88.8 | A | 4, 0.12 | 21, -1.20 | 26, -0.11 |
| 95.9 | A | 4, 0.14 | 21, -1.31 | 47, -0.21 |
| 102.0 | A | 4, 0.15 | 26, -1.68 | 42, -0.20 |
| 106.6 | A | 3, 0.10 | 25, -1.75 | 45, -0.23 |
| 109.0 | A | 3, 0.10 | 28, -1.84 | 44, -0.22 |
| 112.8 | A | 3, 0.13 | 23, -1.57 | 43, -0.23 |
| 116.7 | A | 3, 0.13 | 25, -1.85 | 44, -0.24 |
| 119.6 | A | 3, 0.11 | 20, -1.46 | 53, -0.30 |
| 126.8 | A | 2, 0.08 | 19, -1.67 | 24, -0.14 |
| 129.9 | A | 4, 0.20 | 41, -3.09 | 42, -0.25 |
| 131.3 | A | 3, 0.13 | 28, -2.33 | 41, -0.25 |
| 136.1 | A | 4, 0.19 | 32, -2.58 | 46, -0.29 |
| 145.4 | A | 4, 0.19 | 39, -3.23 | 36, -0.24 |
| 151.4 | A | 4, 0.22 | 59, -5.31 | 30, -0.21 |
| 155.2 | A | 2, 0.11 | 34, -3.15 | 44, -0.32 |
| 160.9 | A | 6, 0.37 | 64, -6.07 | 20, -0.15 |
| 164.9 | A | 5, 0.30 | 45, -4.41 | 35, -0.28 |
| 165.6 | A | 9, 0.54 | 65, -6.14 | 12, -0.09 |
| 170.5 | A | 6, 0.36 | 56, -5.59 | 32, -0.25 |
| 176.2 | A | 5, 0.30 | 59, -6.24 | 24, -0.19 |
| 179.7 | A | 5, 0.36 | 48, -5.18 | 35, -0.29 |
| 182.8 | A | 8, 0.52 | 80, -8.13 | 11, -0.09 |
| 186.8 | A | 6, 0.39 | 57, -6.48 | 23, -0.20 |
| 190.1 | A | 5, 0.38 | 65, -7.04 | 20, -0.17 |
| 194.5 | A | 7, 0.48 | 75, -7.96 | 14, -0.12 |
| 198.8 | A | 6, 0.41 | 77, -8.59 | 12, -0.11 |
| 204.8 | A | 6, 0.40 | 82, -9.62 | 9, -0.09 |
| 206.5 | A | 6, 0.50 | 77, -9.08 | 13, -0.12 |
| 211.1 | A | 9, 0.69 | 81, -9.97 | 8, -0.08 |
| 213.2 | A | 7, 0.57 | 82, -9.85 | 6, -0.06 |
| 216.6 | A | 5, 0.41 | 75, -9.11 | 10, -0.10 |
| 225.6 | A | 9, 0.72 | 72, -9.18 | 11, -0.11 |
| 231.3 | A | 6, 0.52 | 80, -10.44 | 10, -0.10 |
| 232.6 | A | 7, 0.61 | 84, -11.17 | 7, -0.07 |
| 239.0 | A | 9, 0.80 | 81, -11.09 | 5, -0.06 |
| 243.2 | A | 8, 0.68 | 85, -11.87 | 5, -0.06 |
| 247.7 | A | 7, 0.68 | 83, -11.81 | 6, -0.07 |
| 253.3 | A | 10, 0.90 | 76, -11.15 | 11, -0.13 |
| 257.0 | A | 10, 0.91 | 82, -12.09 | 4, -0.05 |
| 259.4 | A | 10, 1.03 | 81, -12.11 | 6, -0.07 |
| 268.7 | A | 11, 1.09 | 86, -13.41 | 1, -0.02 |
| 273.0 | A | 7, 0.73 | 84, -13.01 | 5, -0.07 |
| 279.0 | A | 5, 0.46 | 84, -13.24 | 8, -0.10 |
| 284.1 | A | 7, 0.69 | 84, -13.63 | 7, -0.10 |
| 289.6 | A | 11, 1.16 | 85, -14.14 | 2, -0.03 |
| 302.3 | A | 8, 0.93 | 82, -14.21 | 5, -0.07 |
| 305.6 | A | 7, 0.77 | 85, -14.79 | 4, -0.06 |
| 315.6 | A | 7, 0.86 | 90, -16.28 | 2, -0.03 |
| 335.6 | A | 10, 1.17 | 81, -15.59 | 5, -0.08 |
| 335.9 | A | 9, 1.16 | 86, -16.75 | 3, -0.04 |
| 338.3 | A | 12, 1.58 | 83, -16.21 | 3, -0.05 |
| 344.0 | A | 13, 1.67 | 81, -16.10 | 4, -0.07 |
| 360.1 | A | 8, 1.12 | 85, -17.69 | 4, -0.07 |
| 362.8 | A | 9, 1.27 | 82, -17.16 | 7, -0.11 |
| 369.2 | A | 9, 1.27 | 80, -17.05 | 10, -0.17 |
| 390.4 | A | 10, 1.39 | 85, -19.02 | 5, -0.10 |
| 401.8 | A | 13, 1.93 | 78, -18.05 | 9, -0.17 |
| 406.0 | A | 10, 1.50 | 83, -19.29 | 7, -0.13 |
| 431.0 | A | 13, 2.02 | 80, -19.86 | 7, -0.15 |
| 445.4 | A | 11, 1.83 | 81, -20.76 | 8, -0.17 |
| 451.1 | A | 16, 2.61 | 77, -20.07 | 7, -0.15 |
| 466.0 | A | 16, 2.67 | 76, -20.55 | 8, -0.18 |
| 497.4 | A | 12, 2.11 | 79, -22.73 | 9, -0.22 |
| 546.7 | A | 9, 1.79 | 91, -28.54 | 0, -0.01 |
| 561.4 | A | 9, 1.81 | 90, -29.22 | 1, -0.02 |
| 563.7 | A | 8, 1.61 | 92, -29.63 | 1, -0.02 |
| 568.2 | A | 8, 1.67 | 91, -29.85 | 1, -0.02 |
| 580.7 | A | 9, 1.85 | 91, -30.43 | 0, -0.01 |
| 585.5 | A | 9, 2.01 | 90, -30.49 | 0, -0.01 |
| 586.4 | A | 10, 2.14 | 89, -30.27 | 1, -0.01 |
| 594.5 | A | 10, 2.26 | 89, -30.60 | 0, -0.01 |
| 648.8 | A | 9, 1.87 | 90, -34.17 | 1, -0.03 |
| 656.2 | A | 19, 2.96 | 80, -33.37 | 1, -0.02 |
| 660.0 | A | 36, 7.82* | 64, -27.76* | 1, -0.02 |
| 662.3 | A | 16, 3.04 | 83, -33.39 | 1, -0.03 |
| 669.6 | A | 28, 9.33* | 71, -24.30* | 1, -0.04 |
| 670.2 | A | 25, 3.34 | 74, -33.19 | 1, -0.03 |
| 679.6 | A | 59, 20.65* | 40, -9.21* | 1, -0.02 |
| 687.9 | A | 22, 2.38* | 76, -34.33* | 1, -0.04 |
| 695.2 | A | 70, 23.38* | 29, -7.66 | 0, -0.01 |
| 702.7 | A | 66, 19.13 | 34, -10.05* | 0, -0.01 |
| 706.1 | A | 51, 4.01* | 48, -33.07* | 1, -0.02 |
| 711.7 | A | 46, 14.95* | 53, -14.47* | 1, -0.03 |
| 714.5 | A | 46, 14.21* | 53, -24.51* | 1, -0.03 |
| 723.6 | A | 44, 15.11* | 56, -17.01* | 1, -0.02 |
| 725.3 | A | 55, 17.35 | 45, -15.13* | 0, -0.01 |
| 732.6 | A | 64, 20.35 | 35, -11.37 | 0, -0.01 |
| 925.4 | A | 2, 0.71 | 97, -51.77 | 0, -0.01 |
| 930.2 | A | 2, 0.65 | 98, -52.07 | 0, -0.01 |
| 933.7 | A | 2, 0.60 | 98, -52.42 | 0, -0.01 |
| 936.9 | A | 3, 0.80 | 97, -52.37* | 0, -0.01 |
| 937.9 | A | 1, 0.69 | 98, -52.38* | 0, -0.02 |
| 943.2 | A | 2, 0.69 | 98, -52.80 | 0, -0.01 |
| 956.4 | A | 2, 0.63 | 98, -53.60 | 0, -0.01 |
| 973.4 | A | 1, 0.46 | 98, -54.75 | 0, -0.02 |
| 1125.2 | A | 75, 33.25 | 25, -15.32 | 0, -0.01 |
| 1154.4 | A | 75, 34.17 | 25, -15.65 | 0, -0.01 |
| 1162.4 | A | 73, 33.41 | 27, -17.20 | 0, -0.01 |
| 1174.3 | A | 72, 33.47 | 28, -17.78 | 0, -0.01 |
| 1191.6 | A | 72, 33.86 | 28, -18.23 | 0, 0.00 |
| 1201.8 | A | 73, 34.55 | 27, -17.77 | 0, -0.01 |
| 1223.2 | A | 73, 35.26 | 27, -18.01 | 0, -0.01 |
| 1243.3 | A | 72, 35.31 | 28, -19.08 | 0, 0.00 |
| 1316.0 | A | 73, 37.86 | 27, -19.52 | 0, 0.00 |
| 1323.8 | A | 73, 38.16 | 27, -19.49 | 0, 0.00 |
| 1333.9 | A | 73, 38.28 | 27, -19.91 | 0, 0.00 |
| 1354.1 | A | 73, 38.63 | 27, -20.56 | 0, 0.00 |
| 1366.2 | A | 73, 39.44 | 27, -20.08 | 0, 0.00 |
| 1379.1 | A | 73, 39.39 | 27, -20.91 | 0, 0.00 |
| 1394.3 | A | 72, 39.72 | 28, -21.29 | 0, 0.00 |
| 1429.3 | A | 72, 40.66 | 28, -21.90 | 0, 0.00 |

For a small change of mass, or a mode that the element dominates, and unless the mode mixes with a near one of its own symmetry, a shift is close to ω[√(1 − s(1 − m/m′)) − 1], where m and m′ are the two masses and s is the element's share of the kinetic energy. That is exact for a diatomic molecule, and for any mode to first order in the change of mass. For the mode at 973 cm⁻¹ (A) with ¹⁸O that is 973.4 × [√(1 − 0.982 × 0.1111) − 1] = -54.65 cm⁻¹, against -54.75 from the whole matrix. The shifts are harmonic, and leave out the change of volume and the disorder of a mixture of isotopes.

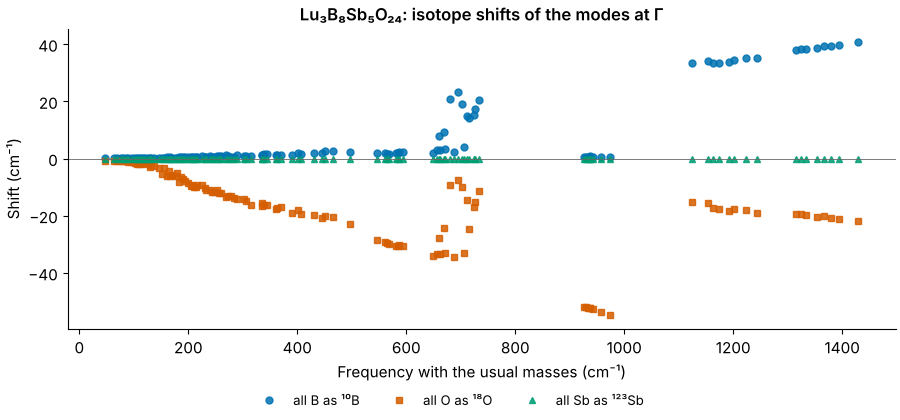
How far each real mode at Γ of polymorph S11 of Lu3B8Sb5O24 moves when all atoms of one element are given another isotope's mass.
